# The orderings of Yb8Sm4Eu15 on framework F3

Yb8Sm4Eu15 is treated as an alloy, with no charges. This lists ways in which its elements can be arranged on one framework, each relaxed, atoms and cell together. These energies come from a learned interatomic potential, not from DFT, and are for static structures at zero pressure.

Framework F3 was taken from state S4374. In its cell of 54 atoms, Sm, Eu and Yb share sites, which gives 1031615430415877967660 arrangements. With the shared sites taken as alike it has space group Im-3m, and 108 symmetry operations map the cell on itself. 2088 distinct ones were relaxed. A lattice cluster expansion proposed most of them, by importance sampling, but every energy is the potential's own.

The mean cell, in Å and degrees: a 12.844, b 13.028, c 14.246, α 75.3, β 85.6, γ 73.7
Every site is shared.
The shared sites:
1 0.833 0.834 0.166
2 0.241 0.130 0.092
3 0.537 0.980 0.129
4 0.999 0.000 0.999
5 0.945 0.276 0.056
6 0.781 0.111 0.223
7 0.704 0.148 0.964
8 0.075 0.962 0.257
9 0.592 0.704 0.073
10 0.741 0.630 0.591
11 0.462 0.020 0.870
12 0.037 0.482 0.631
13 0.112 0.444 0.890
14 0.665 0.667 0.332
15 0.444 0.779 0.554
16 0.056 0.723 0.943
17 0.853 0.075 0.482
18 0.685 0.908 0.647
19 0.815 0.593 0.850
20 0.925 0.037 0.741
21 0.222 0.891 0.776
22 0.204 0.647 0.463
23 0.982 0.760 0.684
24 0.575 0.463 0.760
25 0.093 0.203 0.575
26 0.962 0.518 0.371
27 0.889 0.555 0.111
28 0.369 0.814 0.295
29 0.130 0.685 0.203
30 0.333 0.332 0.668
31 0.557 0.221 0.446
32 0.353 0.574 0.981
33 0.186 0.407 0.149
34 0.316 0.091 0.352
35 0.426 0.536 0.241
36 0.723 0.388 0.280
37 0.796 0.351 0.539
38 0.613 0.944 0.387
39 0.484 0.258 0.186
40 0.908 0.798 0.425
41 0.758 0.871 0.907
42 0.389 0.056 0.610
43 0.871 0.314 0.797
44 0.630 0.185 0.704
45 0.500 0.499 0.500
46 0.650 0.426 0.020
47 0.278 0.612 0.722
48 0.295 0.853 0.036
49 0.518 0.742 0.813
50 0.408 0.297 0.927
51 0.261 0.368 0.408
52 0.165 0.166 0.834
53 0.148 0.926 0.516
54 0.020 0.239 0.315

Each line gives the elements on the shared sites in that order, the space group before relaxing if it isn't P1, the number of arrangements that symmetry makes the same as this one, the relaxed volume in Å³/atom, and the energy in meV per atom above the lowest state of Yb8Sm4Eu15 that the search found. These are the 100 lowest of the 2088, in no order.

Sm Sm Sm Sm Sm Sm Sm Sm Eu Eu Eu Eu Eu Eu Eu Eu Eu Eu Eu Eu Eu Yb Eu Eu Eu Eu Eu Eu Eu Eu Eu Eu Eu Eu Eu Eu Eu Eu Yb Yb Yb Yb Yb Yb Yb Yb Yb Yb Yb Yb Yb Yb Yb Eu, ×108, 40.72, +20.8
Sm Sm Sm Sm Sm Sm Sm Sm Eu Eu Eu Eu Eu Eu Eu Eu Eu Eu Eu Eu Eu Eu Eu Eu Eu Eu Eu Eu Eu Eu Eu Eu Eu Eu Eu Eu Yb Eu Yb Yb Yb Yb Yb Yb Yb Yb Yb Yb Yb Yb Yb Yb Eu Yb, ×108, 40.71, +20.5
Sm Sm Sm Sm Sm Sm Sm Sm Eu Eu Eu Eu Eu Eu Eu Eu Eu Eu Eu Eu Eu Eu Eu Eu Eu Eu Eu Eu Yb Eu Eu Eu Eu Eu Eu Eu Eu Eu Yb Yb Yb Yb Yb Yb Yb Eu Yb Yb Yb Yb Yb Yb Yb Yb, ×108, 40.70, +19.8
Sm Sm Sm Sm Sm Sm Sm Sm Eu Eu Eu Eu Eu Eu Eu Eu Yb Eu Eu Eu Eu Eu Eu Eu Eu Eu Eu Eu Eu Eu Eu Eu Eu Eu Eu Eu Eu Eu Yb Yb Yb Yb Yb Yb Yb Yb Yb Yb Eu Yb Yb Yb Yb Yb, ×108, 40.70, +20.1
Eu Eu Eu Eu Yb Eu Yb Eu Eu Yb Eu Eu Eu Yb Eu Eu Yb Eu Eu Eu Eu Eu Eu Eu Sm Sm Yb Yb Yb Eu Eu Yb Sm Eu Sm Sm Sm Eu Yb Eu Eu Yb Yb Yb Yb Eu Eu Eu Yb Eu Sm Eu Yb Sm, ×108, 40.75, +21.7
Eu Eu Yb Yb Eu Yb Eu Eu Eu Eu Eu Eu Eu Eu Yb Eu Sm Sm Eu Sm Yb Yb Yb Eu Sm Eu Eu Yb Eu Yb Yb Yb Eu Yb Eu Yb Sm Eu Eu Eu Yb Sm Yb Sm Eu Eu Eu Eu Eu Eu Eu Eu Sm Yb, ×108, 40.74, +21.1
Sm Sm Sm Sm Sm Sm Sm Sm Eu Eu Eu Eu Eu Eu Eu Eu Eu Eu Eu Eu Eu Eu Eu Eu Eu Yb Eu Eu Eu Eu Eu Eu Eu Eu Eu Eu Eu Eu Yb Yb Yb Yb Eu Yb Yb Yb Yb Yb Yb Yb Yb Yb Yb Yb, ×108, 40.72, +20.3
Sm Sm Yb Sm Sm Sm Sm Sm Eu Eu Eu Eu Eu Eu Eu Eu Eu Eu Eu Eu Eu Eu Eu Eu Eu Eu Eu Eu Eu Eu Eu Eu Eu Eu Eu Eu Eu Eu Yb Yb Yb Yb Yb Yb Sm Yb Yb Yb Yb Yb Yb Yb Yb Yb, ×108, 40.76, +21.6
Sm Sm Sm Sm Sm Sm Sm Sm Eu Eu Eu Eu Eu Eu Eu Eu Eu Eu Eu Eu Eu Eu Eu Eu Eu Eu Eu Eu Eu Eu Yb Eu Eu Eu Eu Eu Eu Eu Yb Yb Yb Yb Yb Yb Yb Yb Eu Yb Yb Yb Yb Yb Yb Yb, ×108, 40.71, +20.3
Sm Sm Sm Sm Sm Sm Sm Sm Eu Eu Eu Eu Eu Eu Eu Eu Eu Eu Eu Eu Eu Eu Eu Eu Eu Eu Eu Eu Eu Eu Eu Eu Eu Eu Eu Eu Eu Yb Yb Yb Yb Yb Yb Yb Yb Yb Yb Yb Eu Yb Yb Yb Yb Yb, ×108, 40.69, +19.8
Sm Sm Sm Sm Sm Sm Sm Sm Eu Eu Eu Eu Eu Eu Eu Eu Eu Eu Yb Eu Eu Eu Eu Eu Eu Eu Eu Eu Eu Eu Eu Eu Eu Eu Eu Eu Eu Eu Yb Yb Yb Eu Yb Yb Yb Yb Yb Yb Yb Yb Yb Yb Yb Yb, ×108, 40.72, +20.6
Sm Sm Sm Sm Sm Sm Sm Sm Eu Eu Eu Eu Eu Eu Eu Eu Eu Eu Eu Eu Eu Eu Eu Eu Eu Eu Eu Eu Yb Eu Eu Eu Eu Eu Eu Eu Eu Eu Yb Yb Yb Yb Yb Yb Yb Yb Yb Yb Yb Yb Yb Yb Eu Yb, ×108, 40.70, +20.0
Sm Sm Sm Sm Sm Sm Sm Sm Eu Eu Eu Eu Eu Eu Eu Eu Eu Eu Eu Eu Eu Eu Eu Eu Eu Eu Eu Eu Eu Eu Eu Eu Eu Eu Eu Yb Eu Eu Yb Yb Eu Yb Yb Yb Yb Yb Yb Yb Yb Yb Yb Yb Yb Yb, ×108, 40.71, +20.3
Sm Sm Sm Sm Sm Sm Sm Sm Eu Eu Eu Eu Eu Eu Eu Eu Eu Eu Eu Eu Eu Eu Eu Eu Yb Eu Eu Eu Eu Eu Eu Eu Eu Eu Eu Eu Eu Eu Yb Yb Yb Yb Yb Yb Yb Yb Yb Yb Yb Yb Yb Yb Yb Eu, ×108, 40.72, +20.6
Sm Sm Sm Sm Sm Sm Sm Sm Eu Eu Eu Eu Eu Eu Eu Eu Eu Eu Eu Eu Eu Eu Eu Eu Yb Eu Eu Eu Eu Eu Eu Eu Eu Eu Eu Eu Eu Eu Yb Yb Yb Yb Yb Eu Yb Yb Yb Yb Yb Yb Yb Yb Yb Yb, ×108, 40.72, +20.5
Sm Sm Sm Sm Sm Sm Sm Sm Eu Eu Eu Eu Eu Eu Eu Eu Eu Yb Eu Eu Eu Eu Eu Eu Eu Eu Eu Eu Eu Eu Eu Eu Eu Eu Eu Eu Eu Eu Yb Yb Yb Yb Yb Yb Yb Yb Yb Yb Eu Yb Yb Yb Yb Yb, ×108, 40.71, +20.1
Sm Sm Sm Sm Sm Sm Sm Sm Eu Eu Eu Eu Eu Eu Eu Eu Eu Eu Yb Eu Eu Eu Eu Eu Eu Eu Eu Eu Eu Eu Eu Eu Eu Eu Eu Eu Eu Eu Yb Yb Yb Yb Yb Yb Yb Yb Yb Yb Eu Yb Yb Yb Yb Yb, ×108, 40.72, +20.4
Eu Eu Yb Yb Eu Eu Eu Yb Yb Sm Eu Yb Eu Sm Sm Eu Yb Yb Eu Eu Eu Sm Eu Yb Eu Eu Eu Sm Yb Eu Eu Yb Eu Yb Sm Yb Yb Sm Eu Yb Eu Eu Eu Eu Sm Eu Yb Eu Eu Eu Eu Eu Yb Eu, ×108, 40.74, +21.2
Eu Yb Eu Yb Eu Eu Eu Eu Eu Yb Yb Sm Eu Eu Eu Yb Yb Eu Eu Sm Eu Yb Yb Eu Sm Yb Eu Eu Eu Sm Eu Yb Eu Eu Eu Yb Sm Eu Yb Eu Eu Yb Sm Sm Yb Eu Eu Eu Yb Eu Yb Sm Eu Eu, ×108, 40.74, +21.6
Sm Sm Sm Sm Sm Sm Sm Sm Eu Eu Eu Eu Eu Eu Eu Eu Eu Eu Eu Eu Eu Eu Eu Eu Eu Eu Eu Eu Eu Eu Eu Yb Eu Eu Eu Eu Eu Eu Yb Yb Yb Yb Yb Eu Yb Yb Yb Yb Yb Yb Yb Yb Yb Yb, ×108, 40.72, +20.7
Yb Sm Sm Sm Sm Sm Sm Sm Eu Eu Eu Eu Eu Eu Eu Eu Eu Eu Eu Eu Eu Eu Eu Eu Eu Eu Eu Eu Eu Eu Eu Eu Eu Eu Eu Eu Eu Eu Yb Yb Yb Yb Sm Yb Yb Yb Yb Yb Yb Yb Yb Yb Yb Yb, ×108, 40.73, +20.7
Sm Sm Yb Sm Yb Yb Yb Sm Eu Eu Eu Eu Yb Yb Yb Sm Eu Eu Eu Yb Yb Yb Eu Yb Eu Eu Eu Sm Sm Eu Yb Eu Yb Yb Eu Eu Eu Eu Eu Yb Yb Eu Eu Eu Eu Eu Eu Sm Eu Eu Eu Eu Eu Eu, ×108, 40.73, +21.0
Yb Sm Sm Sm Sm Sm Sm Sm Eu Eu Eu Eu Eu Eu Eu Eu Eu Eu Eu Eu Eu Eu Eu Eu Eu Eu Eu Eu Eu Eu Eu Eu Eu Eu Eu Eu Eu Eu Yb Yb Yb Yb Yb Yb Yb Yb Yb Yb Yb Yb Yb Yb Yb Sm, ×108, 40.72, +20.8
Sm Sm Sm Sm Sm Sm Sm Sm Eu Eu Eu Eu Eu Yb Eu Eu Eu Eu Eu Eu Eu Eu Eu Eu Eu Eu Eu Eu Eu Eu Eu Eu Eu Eu Eu Eu Eu Eu Yb Yb Yb Yb Yb Yb Yb Yb Yb Yb Yb Yb Eu Yb Yb Yb, ×108, 40.71, +20.2
Sm Sm Sm Sm Sm Sm Sm Sm Eu Eu Eu Eu Eu Eu Eu Eu Yb Eu Eu Eu Eu Eu Eu Eu Eu Eu Eu Eu Eu Eu Eu Eu Eu Eu Eu Eu Eu Eu Yb Yb Yb Eu Yb Yb Yb Yb Yb Yb Yb Yb Yb Yb Yb Yb, ×108, 40.70, +20.2
Sm Sm Sm Sm Sm Sm Sm Sm Yb Eu Eu Eu Eu Eu Eu Eu Eu Eu Eu Eu Eu Eu Eu Eu Eu Eu Eu Eu Eu Eu Eu Eu Eu Eu Eu Eu Eu Eu Yb Yb Yb Yb Eu Yb Yb Yb Yb Yb Yb Yb Yb Yb Yb Yb, ×108, 40.71, +20.6
Sm Sm Sm Sm Sm Sm Sm Sm Eu Eu Eu Eu Eu Eu Eu Eu Eu Eu Yb Eu Eu Eu Eu Eu Eu Eu Eu Eu Eu Eu Eu Eu Eu Eu Eu Eu Eu Eu Yb Yb Yb Yb Yb Yb Yb Yb Yb Yb Yb Yb Yb Yb Yb Eu, ×108, 40.73, +21.0
Sm Sm Sm Sm Sm Sm Sm Yb Eu Eu Eu Eu Eu Eu Eu Eu Eu Eu Eu Eu Eu Eu Eu Eu Eu Eu Eu Eu Eu Eu Eu Eu Eu Eu Eu Eu Eu Eu Yb Yb Yb Yb Yb Yb Yb Sm Yb Yb Yb Yb Yb Yb Yb Yb, ×108, 40.74, +21.0
Sm Sm Sm Sm Sm Sm Sm Sm Eu Eu Eu Eu Eu Eu Eu Eu Eu Eu Eu Eu Eu Eu Eu Eu Eu Eu Eu Eu Eu Eu Eu Eu Eu Eu Yb Eu Eu Eu Eu Yb Yb Yb Yb Yb Yb Yb Yb Yb Yb Yb Yb Yb Yb Yb, ×108, 40.72, +20.3
Yb Sm Sm Sm Sm Sm Sm Sm Eu Eu Eu Eu Eu Eu Eu Eu Eu Eu Eu Eu Eu Eu Eu Eu Eu Eu Eu Eu Eu Eu Eu Eu Eu Eu Eu Eu Eu Eu Sm Yb Yb Yb Yb Yb Yb Yb Yb Yb Yb Yb Yb Yb Yb Yb, ×108, 40.71, +20.4
Sm Sm Sm Sm Sm Sm Sm Sm Eu Eu Eu Eu Eu Eu Eu Eu Eu Eu Eu Eu Eu Eu Eu Eu Eu Eu Eu Yb Eu Eu Eu Eu Eu Eu Eu Eu Eu Eu Yb Yb Yb Yb Yb Yb Yb Eu Yb Yb Yb Yb Yb Yb Yb Yb, ×108, 40.70, +19.9
Sm Sm Sm Sm Sm Sm Sm Sm Eu Eu Eu Eu Eu Eu Eu Eu Eu Eu Eu Eu Eu Eu Eu Eu Eu Eu Eu Eu Eu Yb Eu Eu Eu Eu Eu Eu Eu Eu Yb Yb Yb Eu Yb Yb Yb Yb Yb Yb Yb Yb Yb Yb Yb Yb, ×108, 40.73, +20.6
Eu Eu Yb Sm Eu Yb Eu Eu Yb Eu Sm Yb Eu Eu Eu Yb Eu Yb Eu Sm Sm Eu Eu Eu Sm Eu Eu Eu Yb Yb Yb Yb Eu Eu Eu Eu Eu Eu Eu Yb Eu Sm Yb Yb Eu Eu Eu Sm Eu Yb Yb Sm Yb Eu, ×108, 40.74, +21.3
Sm Eu Sm Sm Sm Sm Sm Sm Eu Eu Eu Eu Eu Eu Eu Eu Eu Eu Eu Eu Eu Eu Eu Eu Eu Eu Eu Eu Eu Eu Eu Eu Eu Eu Eu Eu Sm Eu Yb Yb Yb Yb Yb Yb Yb Yb Yb Yb Yb Yb Yb Yb Yb Yb, ×108, 40.77, +21.7
Sm Sm Yb Sm Sm Sm Sm Sm Eu Eu Eu Eu Eu Eu Eu Eu Eu Eu Eu Eu Eu Eu Eu Eu Eu Eu Eu Eu Eu Eu Eu Eu Eu Eu Eu Eu Eu Eu Yb Yb Yb Yb Yb Yb Yb Yb Sm Yb Yb Yb Yb Yb Yb Yb, ×108, 40.76, +21.6
Sm Eu Sm Sm Sm Sm Sm Sm Eu Eu Eu Eu Eu Sm Eu Eu Eu Eu Eu Eu Eu Eu Eu Eu Eu Eu Eu Eu Eu Eu Eu Eu Eu Eu Eu Eu Eu Eu Yb Yb Yb Yb Yb Yb Yb Yb Yb Yb Yb Yb Yb Yb Yb Yb, ×108, 40.76, +21.5
Sm Sm Sm Sm Sm Sm Sm Sm Eu Eu Eu Eu Eu Yb Eu Eu Eu Eu Eu Eu Eu Eu Eu Eu Eu Eu Eu Eu Eu Eu Eu Eu Eu Eu Eu Eu Eu Eu Yb Yb Yb Yb Eu Yb Yb Yb Yb Yb Yb Yb Yb Yb Yb Yb, ×108, 40.71, +20.3
Eu Yb Eu Yb Eu Yb Eu Sm Eu Yb Eu Eu Eu Eu Sm Eu Yb Eu Eu Eu Eu Sm Eu Eu Eu Eu Eu Sm Yb Eu Eu Eu Eu Sm Yb Eu Eu Sm Eu Sm Yb Yb Yb Eu Eu Yb Yb Eu Yb Yb Yb Eu Sm Yb, ×108, 40.72, +20.9
Sm Eu Yb Eu Eu Eu Eu Yb Sm Yb Eu Yb Eu Sm Eu Yb Eu Eu Yb Eu Eu Yb Eu Eu Eu Sm Sm Sm Sm Eu Yb Eu Yb Eu Yb Eu Eu Yb Eu Sm Yb Eu Eu Eu Eu Eu Yb Yb Yb Eu Eu Yb Eu Eu, ×108, 40.72, +20.9
Sm Sm Sm Sm Eu Sm Sm Sm Eu Eu Eu Eu Eu Eu Eu Eu Eu Eu Eu Eu Sm Eu Eu Eu Eu Eu Eu Eu Eu Eu Eu Eu Eu Eu Eu Eu Eu Eu Yb Yb Yb Yb Yb Yb Yb Yb Yb Yb Yb Yb Yb Yb Yb Yb, ×108, 40.77, +21.7
Sm Sm Sm Sm Sm Sm Sm Sm Eu Eu Eu Eu Eu Eu Eu Eu Eu Eu Eu Eu Eu Eu Eu Eu Eu Yb Eu Eu Eu Eu Eu Eu Eu Eu Eu Eu Eu Eu Yb Yb Yb Yb Yb Yb Yb Yb Yb Yb Yb Yb Yb Eu Yb Yb, ×108, 40.72, +20.3
Sm Sm Sm Sm Sm Sm Sm Sm Eu Eu Eu Eu Eu Yb Eu Eu Eu Eu Eu Eu Eu Eu Eu Eu Eu Eu Eu Eu Eu Eu Eu Eu Eu Eu Eu Eu Eu Eu Yb Yb Yb Yb Yb Yb Yb Yb Yb Yb Yb Eu Yb Yb Yb Yb, ×108, 40.72, +20.0
Eu Eu Yb Eu Yb Sm Eu Yb Eu Eu Eu Eu Yb Yb Yb Eu Sm Yb Yb Eu Yb Eu Eu Eu Yb Eu Eu Eu Eu Eu Sm Eu Eu Sm Yb Sm Yb Sm Sm Yb Eu Eu Eu Eu Eu Yb Eu Yb Eu Yb Eu Eu Eu Sm, ×108, 40.76, +21.2
Eu Yb Yb Yb Eu Eu Eu Eu Eu Yb Sm Eu Yb Eu Eu Yb Sm Sm Eu Sm Sm Eu Eu Eu Yb Eu Eu Eu Eu Yb Yb Eu Eu Eu Yb Eu Eu Eu Eu Eu Yb Sm Yb Sm Eu Eu Eu Yb Yb Eu Eu Sm Yb Yb, ×108, 40.75, +21.5
Sm Sm Yb Sm Sm Sm Sm Sm Eu Eu Eu Eu Eu Eu Eu Eu Eu Eu Eu Eu Eu Eu Eu Eu Eu Eu Eu Eu Eu Eu Eu Eu Eu Eu Eu Eu Eu Eu Yb Yb Yb Yb Yb Yb Yb Yb Yb Yb Yb Sm Yb Yb Yb Yb, ×108, 40.72, +20.4
Sm Sm Sm Sm Sm Sm Sm Sm Eu Eu Eu Eu Eu Eu Eu Eu Eu Eu Eu Eu Eu Eu Eu Eu Yb Eu Eu Eu Eu Eu Eu Eu Eu Eu Eu Eu Eu Eu Yb Yb Yb Yb Yb Yb Eu Yb Yb Yb Yb Yb Yb Yb Yb Yb, ×108, 40.72, +20.3
Eu Eu Yb Yb Eu Yb Eu Eu Eu Yb Eu Eu Yb Eu Eu Sm Yb Eu Eu Eu Eu Yb Eu Eu Yb Yb Eu Eu Sm Eu Eu Sm Sm Eu Sm Yb Eu Eu Sm Eu Yb Eu Eu Eu Yb Yb Yb Sm Yb Yb Sm Eu Eu Eu, ×108, 40.73, +21.2
Sm Sm Sm Sm Sm Sm Sm Sm Eu Eu Eu Eu Eu Eu Eu Eu Eu Eu Eu Eu Eu Eu Eu Eu Eu Eu Eu Yb Eu Eu Eu Eu Eu Eu Eu Eu Eu Eu Yb Yb Yb Yb Yb Yb Yb Yb Yb Yb Yb Yb Yb Eu Yb Yb, ×108, 40.70, +20.0
Eu Eu Yb Yb Eu Yb Sm Eu Eu Eu Eu Eu Eu Yb Eu Eu Yb Eu Yb Eu Eu Eu Eu Sm Yb Yb Eu Eu Eu Sm Yb Eu Yb Yb Eu Eu Sm Eu Eu Eu Eu Yb Sm Sm Sm Yb Yb Eu Yb Sm Yb Eu Eu Eu, ×108, 40.76, +21.3
Sm Sm Sm Sm Sm Sm Sm Sm Eu Eu Eu Eu Eu Eu Eu Eu Eu Eu Eu Eu Eu Yb Eu Eu Eu Eu Eu Eu Eu Eu Eu Eu Eu Eu Eu Eu Eu Eu Yb Yb Yb Yb Yb Yb Eu Yb Yb Yb Yb Yb Yb Yb Yb Yb, ×108, 40.72, +20.2
Sm Sm Sm Sm Sm Sm Eu Sm Eu Eu Eu Eu Eu Eu Eu Eu Eu Eu Eu Eu Eu Eu Eu Eu Eu Eu Eu Eu Eu Eu Eu Eu Eu Eu Eu Eu Eu Sm Yb Yb Yb Yb Yb Yb Yb Yb Yb Yb Yb Yb Yb Yb Yb Yb, ×108, 40.74, +21.6
Eu Yb Eu Yb Sm Yb Sm Eu Eu Eu Eu Yb Yb Eu Eu Eu Yb Eu Sm Eu Eu Eu Yb Sm Eu Eu Yb Eu Yb Eu Eu Yb Sm Eu Eu Yb Eu Eu Yb Eu Yb Eu Sm Yb Yb Sm Eu Eu Eu Sm Eu Eu Eu Yb, ×108, 40.75, +21.7
Eu Eu Yb Yb Eu Eu Eu Eu Eu Eu Sm Eu Yb Eu Sm Eu Yb Sm Eu Eu Sm Yb Yb Yb Yb Eu Eu Eu Yb Yb Eu Yb Eu Yb Eu Yb Eu Eu Yb Eu Yb Sm Yb Eu Eu Eu Sm Eu Sm Eu Eu Eu Sm Eu, ×108, 40.76, +21.2
Sm Sm Sm Sm Sm Sm Sm Sm Eu Eu Eu Eu Eu Eu Eu Eu Eu Eu Eu Eu Eu Eu Eu Eu Eu Eu Eu Eu Eu Eu Eu Eu Eu Eu Eu Eu Eu Yb Yb Eu Yb Yb Yb Yb Yb Yb Yb Yb Yb Yb Yb Yb Yb Yb, ×108, 40.70, +19.9
Sm Sm Sm Sm Sm Sm Sm Sm Eu Eu Eu Yb Eu Eu Eu Eu Eu Eu Eu Eu Eu Eu Eu Eu Eu Eu Eu Eu Eu Eu Eu Eu Eu Eu Eu Eu Eu Eu Yb Yb Yb Yb Yb Yb Yb Yb Eu Yb Yb Yb Yb Yb Yb Yb, ×108, 40.70, +19.9
Sm Sm Sm Sm Sm Sm Sm Sm Eu Eu Eu Eu Eu Eu Eu Eu Eu Eu Eu Eu Eu Eu Eu Eu Eu Eu Eu Eu Eu Eu Eu Yb Eu Eu Eu Eu Eu Eu Yb Yb Yb Yb Yb Yb Yb Yb Yb Eu Yb Yb Yb Yb Yb Yb, ×108, 40.72, +20.6
Eu Eu Yb Eu Eu Yb Eu Eu Eu Eu Eu Eu Yb Sm Yb Eu Eu Yb Yb Yb Eu Sm Eu Yb Eu Sm Yb Sm Yb Yb Yb Eu Yb Eu Sm Sm Eu Eu Eu Yb Eu Eu Eu Eu Sm Eu Eu Yb Eu Eu Sm Eu Yb Eu, ×108, 40.77, +21.7
Sm Sm Sm Sm Yb Sm Sm Sm Eu Eu Eu Eu Eu Eu Eu Eu Eu Eu Eu Eu Eu Eu Eu Eu Eu Eu Eu Eu Eu Eu Eu Eu Eu Eu Eu Eu Eu Eu Yb Yb Yb Yb Yb Yb Yb Yb Yb Sm Yb Yb Yb Yb Yb Yb, ×108, 40.72, +21.3
Sm Sm Sm Sm Sm Sm Sm Sm Eu Eu Eu Eu Eu Eu Eu Eu Eu Eu Eu Eu Eu Yb Eu Eu Eu Eu Eu Eu Eu Eu Eu Eu Eu Eu Eu Eu Eu Eu Yb Yb Yb Yb Yb Yb Yb Yb Yb Yb Yb Yb Eu Yb Yb Yb, ×108, 40.71, +20.3
Sm Sm Sm Sm Sm Sm Sm Sm Eu Eu Eu Eu Eu Eu Eu Eu Eu Eu Eu Eu Eu Eu Eu Eu Eu Eu Eu Eu Eu Eu Yb Eu Eu Eu Eu Eu Eu Eu Yb Eu Yb Yb Yb Yb Yb Yb Yb Yb Yb Yb Yb Yb Yb Yb, ×108, 40.71, +20.6
Sm Sm Sm Sm Sm Sm Sm Sm Eu Eu Eu Eu Eu Eu Eu Eu Eu Yb Eu Eu Eu Eu Eu Eu Eu Eu Eu Eu Eu Eu Eu Eu Eu Eu Eu Eu Eu Eu Yb Yb Yb Yb Yb Yb Yb Yb Yb Yb Yb Yb Eu Yb Yb Yb, ×108, 40.72, +20.4
Sm Sm Sm Sm Sm Sm Sm Sm Eu Eu Eu Eu Eu Eu Eu Eu Eu Eu Eu Eu Eu Eu Eu Eu Eu Eu Eu Eu Eu Eu Eu Eu Eu Eu Eu Yb Eu Eu Yb Yb Yb Yb Yb Yb Eu Yb Yb Yb Yb Yb Yb Yb Yb Yb, ×108, 40.71, +20.0
Sm Yb Sm Yb Eu Sm Yb Sm Yb Eu Eu Yb Eu Sm Eu Eu Sm Yb Yb Eu Eu Eu Eu Yb Eu Eu Eu Yb Yb Eu Eu Eu Eu Eu Eu Yb Eu Sm Yb Sm Eu Eu Eu Eu Yb Eu Yb Eu Eu Eu Yb Eu Eu Yb, ×108, 40.75, +21.3
Sm Sm Sm Sm Sm Sm Sm Sm Eu Eu Eu Yb Eu Eu Eu Eu Eu Eu Eu Eu Eu Eu Eu Eu Eu Eu Eu Eu Eu Eu Eu Eu Eu Eu Eu Eu Eu Eu Yb Yb Yb Yb Yb Eu Yb Yb Yb Yb Yb Yb Yb Yb Yb Yb, ×108, 40.71, +20.2
Yb Yb Sm Eu Eu Eu Eu Yb Yb Yb Eu Eu Eu Sm Sm Eu Eu Eu Eu Yb Eu Yb Yb Eu Sm Eu Eu Sm Eu Eu Eu Eu Eu Sm Eu Eu Yb Sm Yb Eu Eu Yb Eu Eu Yb Eu Eu Yb Eu Eu Yb Yb Sm Yb, ×108, 40.76, +21.5
Sm Sm Sm Sm Sm Sm Sm Sm Eu Eu Yb Eu Eu Eu Eu Eu Eu Eu Eu Eu Eu Eu Eu Eu Eu Eu Eu Eu Eu Eu Eu Eu Eu Eu Eu Eu Eu Eu Yb Yb Yb Yb Yb Yb Yb Yb Yb Yb Yb Yb Yb Yb Eu Yb, ×108, 40.72, +20.5
Eu Yb Yb Yb Sm Eu Eu Eu Eu Yb Yb Sm Sm Eu Eu Eu Yb Eu Eu Eu Yb Yb Yb Eu Yb Yb Eu Yb Eu Sm Eu Eu Yb Eu Eu Eu Eu Eu Eu Eu Eu Eu Sm Yb Yb Yb Sm Eu Eu Sm Eu Sm Eu Eu, ×108, 40.74, +21.4
Sm Sm Sm Sm Sm Sm Sm Sm Eu Eu Eu Eu Eu Eu Eu Eu Eu Eu Eu Eu Eu Eu Eu Eu Eu Eu Eu Yb Eu Eu Eu Eu Eu Eu Eu Eu Eu Eu Yb Yb Yb Yb Yb Yb Eu Yb Yb Yb Yb Yb Yb Yb Yb Yb, ×108, 40.70, +19.9
Sm Sm Sm Sm Sm Sm Sm Sm Eu Eu Eu Eu Eu Yb Eu Eu Eu Eu Eu Eu Eu Eu Eu Eu Eu Eu Eu Eu Eu Eu Eu Eu Eu Eu Eu Eu Eu Eu Yb Yb Yb Eu Yb Yb Yb Yb Yb Yb Yb Yb Yb Yb Yb Yb, ×108, 40.72, +20.3
Eu Yb Eu Yb Sm Eu Yb Eu Yb Eu Yb Sm Sm Eu Eu Eu Eu Eu Yb Eu Eu Eu Eu Yb Yb Eu Yb Eu Yb Sm Eu Yb Sm Eu Eu Eu Yb Yb Yb Eu Eu Eu Sm Eu Eu Eu Yb Eu Eu Sm Eu Sm Eu Yb, ×108, 40.75, +21.0
Sm Sm Sm Sm Sm Sm Sm Sm Eu Eu Eu Eu Eu Eu Eu Eu Eu Eu Eu Eu Eu Eu Eu Eu Eu Eu Eu Eu Eu Eu Eu Yb Eu Eu Eu Eu Eu Eu Yb Yb Yb Yb Yb Yb Yb Yb Yb Yb Yb Yb Eu Yb Yb Yb, ×108, 40.72, +20.7
Sm Sm Sm Sm Sm Sm Sm Sm Eu Eu Eu Eu Eu Eu Eu Eu Eu Eu Eu Eu Eu Eu Eu Eu Yb Eu Eu Eu Eu Eu Eu Eu Eu Eu Eu Eu Eu Eu Yb Yb Yb Yb Yb Yb Yb Yb Yb Yb Yb Yb Yb Yb Eu Yb, ×108, 40.72, +20.4
Sm Sm Sm Sm Sm Sm Sm Sm Eu Eu Yb Eu Eu Eu Eu Eu Eu Eu Eu Eu Eu Eu Eu Eu Eu Eu Eu Eu Eu Eu Eu Eu Eu Eu Eu Eu Eu Eu Yb Eu Yb Yb Yb Yb Yb Yb Yb Yb Yb Yb Yb Yb Yb Yb, ×108, 40.72, +20.6
Sm Sm Sm Sm Sm Sm Sm Sm Eu Eu Eu Eu Eu Eu Eu Eu Eu Yb Eu Eu Eu Eu Eu Eu Eu Eu Eu Eu Eu Eu Eu Eu Eu Eu Eu Eu Eu Eu Eu Yb Yb Yb Yb Yb Yb Yb Yb Yb Yb Yb Yb Yb Yb Yb, ×108, 40.72, +20.3
Yb Eu Eu Yb Yb Eu Eu Eu Eu Yb Yb Sm Yb Eu Eu Eu Eu Eu Eu Sm Yb Eu Eu Yb Sm Sm Eu Eu Yb Sm Eu Yb Eu Eu Eu Eu Sm Yb Eu Eu Eu Yb Sm Yb Eu Eu Eu Eu Eu Yb Yb Sm Eu Yb, ×108, 40.73, +21.5
Yb Sm Eu Sm Yb Eu Yb Yb Eu Eu Sm Eu Eu Eu Eu Sm Yb Eu Eu Eu Sm Yb Yb Eu Eu Eu Eu Eu Sm Eu Eu Yb Yb Eu Eu Yb Eu Yb Eu Eu Yb Yb Eu Yb Eu Eu Eu Sm Yb Yb Eu Sm Eu Eu, ×108, 40.76, +21.7
Sm Sm Sm Sm Sm Sm Sm Sm Eu Eu Eu Eu Eu Eu Eu Eu Eu Eu Eu Eu Eu Eu Eu Eu Yb Eu Eu Eu Eu Eu Eu Eu Eu Eu Eu Eu Eu Eu Yb Yb Yb Yb Yb Yb Yb Eu Yb Yb Yb Yb Yb Yb Yb Yb, ×108, 40.71, +20.3
Yb Sm Yb Sm Yb Eu Sm Eu Eu Yb Sm Eu Eu Eu Yb Yb Yb Yb Eu Sm Sm Eu Eu Eu Yb Eu Eu Eu Eu Eu Eu Eu Yb Eu Yb Eu Eu Eu Eu Eu Sm Eu Yb Yb Eu Yb Eu Yb Eu Yb Eu Sm Eu Eu, ×108, 40.75, +21.6
Sm Sm Sm Sm Sm Sm Sm Sm Eu Eu Eu Eu Eu Eu Yb Eu Eu Eu Eu Eu Eu Eu Eu Eu Eu Eu Eu Eu Eu Eu Eu Eu Eu Eu Eu Eu Eu Eu Eu Yb Yb Yb Yb Yb Yb Yb Yb Yb Yb Yb Yb Yb Yb Yb, ×108, 40.72, +20.4
Sm Sm Sm Sm Sm Sm Sm Sm Eu Eu Eu Eu Eu Eu Eu Eu Eu Eu Eu Eu Eu Eu Eu Eu Eu Eu Eu Eu Eu Eu Eu Eu Eu Eu Eu Eu Eu Eu Yb Yb Yb Yb Yb Yb Yb Yb Yb Yb Yb Yb Yb Yb Yb Yb, ×108, 40.70, +19.7
Sm Sm Eu Sm Sm Sm Sm Sm Eu Eu Eu Eu Eu Eu Eu Eu Eu Eu Eu Eu Eu Eu Eu Eu Eu Eu Eu Sm Eu Eu Eu Eu Eu Eu Eu Eu Eu Eu Yb Yb Yb Yb Yb Yb Yb Yb Yb Yb Yb Yb Yb Yb Yb Yb, ×108, 40.73, +20.9
Sm Sm Sm Sm Sm Sm Sm Sm Eu Eu Eu Eu Eu Eu Eu Eu Eu Eu Eu Eu Eu Eu Eu Eu Eu Eu Eu Eu Eu Eu Eu Eu Eu Yb Eu Eu Eu Eu Yb Yb Eu Yb Yb Yb Yb Yb Yb Yb Yb Yb Yb Yb Yb Yb, ×108, 40.72, +20.6
Sm Sm Sm Sm Sm Sm Sm Sm Eu Yb Eu Eu Eu Eu Eu Eu Eu Eu Eu Eu Eu Eu Eu Eu Eu Eu Eu Eu Eu Eu Eu Eu Eu Eu Eu Eu Eu Eu Yb Yb Yb Yb Yb Yb Yb Eu Yb Yb Yb Yb Yb Yb Yb Yb, ×108, 40.71, +20.0
Sm Sm Sm Sm Sm Sm Sm Sm Eu Eu Yb Eu Eu Eu Eu Eu Eu Eu Eu Eu Eu Eu Eu Eu Eu Eu Eu Eu Eu Eu Eu Eu Eu Eu Eu Eu Eu Eu Yb Yb Yb Yb Eu Yb Yb Yb Yb Yb Yb Yb Yb Yb Yb Yb, ×108, 40.72, +20.4
Yb Eu Eu Sm Eu Yb Eu Yb Eu Eu Eu Eu Sm Yb Eu Sm Eu Eu Eu Sm Sm Eu Yb Eu Eu Eu Eu Eu Sm Eu Yb Sm Yb Yb Yb Eu Yb Eu Eu Eu Yb Eu Eu Eu Eu Eu Yb Sm Yb Yb Eu Yb Yb Eu, ×108, 40.77, +21.4
Sm Sm Sm Sm Sm Sm Sm Sm Eu Eu Eu Eu Eu Eu Eu Eu Eu Eu Eu Eu Eu Eu Eu Eu Eu Eu Eu Eu Eu Eu Eu Eu Eu Eu Yb Eu Eu Eu Yb Yb Yb Eu Yb Yb Yb Yb Yb Yb Yb Yb Yb Yb Yb Yb, ×108, 40.72, +20.5
Sm Sm Sm Sm Sm Sm Sm Sm Eu Eu Eu Eu Eu Eu Eu Eu Eu Eu Eu Eu Yb Eu Eu Eu Eu Eu Eu Eu Eu Eu Eu Eu Eu Eu Eu Eu Eu Eu Yb Yb Eu Yb Yb Yb Yb Yb Yb Yb Yb Yb Yb Yb Yb Yb, ×108, 40.72, +20.8
Eu Yb Yb Yb Eu Yb Eu Eu Yb Yb Yb Eu Yb Eu Eu Sm Eu Yb Sm Sm Sm Eu Sm Eu Eu Yb Eu Eu Yb Eu Eu Yb Eu Eu Eu Eu Eu Eu Eu Yb Sm Yb Eu Eu Yb Eu Yb Sm Sm Eu Eu Eu Eu Eu, ×108, 40.75, +21.5
Eu Yb Yb Eu Eu Eu Yb Eu Eu Eu Eu Sm Yb Yb Yb Eu Eu Eu Eu Eu Yb Sm Yb Yb Sm Sm Eu Eu Yb Sm Eu Yb Eu Eu Yb Eu Yb Eu Eu Eu Eu Yb Yb Eu Sm Eu Sm Eu Eu Eu Sm Eu Eu Yb, ×108, 40.75, +21.4
Sm Sm Eu Sm Sm Sm Sm Sm Eu Eu Eu Eu Eu Eu Eu Sm Eu Eu Eu Eu Eu Eu Eu Eu Eu Eu Eu Eu Eu Eu Eu Eu Eu Eu Eu Eu Eu Eu Yb Yb Yb Yb Yb Yb Yb Yb Yb Yb Yb Yb Yb Yb Yb Yb, ×108, 40.75, +21.2
Sm Sm Sm Sm Sm Sm Sm Sm Eu Eu Eu Eu Eu Eu Eu Eu Eu Eu Eu Eu Eu Yb Eu Eu Eu Eu Eu Eu Eu Eu Eu Eu Eu Eu Eu Eu Eu Eu Yb Yb Eu Yb Yb Yb Yb Yb Yb Yb Yb Yb Yb Yb Yb Yb, ×108, 40.72, +20.7
Eu Eu Eu Yb Eu Yb Eu Sm Eu Eu Eu Yb Eu Eu Eu Eu Sm Eu Eu Sm Sm Eu Eu Yb Sm Eu Yb Yb Yb Eu Eu Eu Eu Sm Eu Eu Yb Yb Yb Yb Eu Yb Eu Eu Eu Eu Yb Eu Yb Eu Yb Yb Sm Sm, ×108, 40.75, +21.0
Sm Sm Sm Sm Sm Sm Sm Sm Eu Yb Eu Eu Eu Eu Eu Eu Eu Eu Eu Eu Eu Eu Eu Eu Eu Eu Eu Eu Eu Eu Eu Eu Eu Eu Eu Eu Eu Eu Yb Eu Yb Yb Yb Yb Yb Yb Yb Yb Yb Yb Yb Yb Yb Yb, ×108, 40.70, +20.1
Sm Sm Sm Sm Sm Sm Sm Sm Eu Eu Eu Eu Eu Eu Eu Eu Eu Yb Eu Eu Eu Eu Eu Eu Eu Eu Eu Eu Eu Eu Eu Eu Eu Eu Eu Eu Eu Eu Yb Yb Yb Yb Eu Yb Yb Yb Yb Yb Yb Yb Yb Yb Yb Yb, ×108, 40.72, +20.4
Sm Sm Sm Yb Sm Sm Sm Sm Eu Eu Eu Eu Eu Eu Eu Eu Eu Eu Eu Eu Eu Eu Eu Eu Eu Eu Eu Eu Eu Eu Eu Eu Eu Eu Eu Eu Eu Eu Yb Yb Yb Yb Yb Yb Yb Yb Yb Yb Yb Sm Yb Yb Yb Yb, ×108, 40.74, +21.3
Eu Eu Yb Yb Yb Eu Sm Eu Yb Eu Yb Eu Eu Eu Eu Eu Eu Yb Yb Sm Yb Eu Eu Sm Yb Yb Eu Eu Eu Yb Yb Eu Eu Eu Eu Yb Sm Eu Eu Eu Sm Eu Sm Sm Yb Sm Eu Eu Eu Yb Eu Eu Yb Eu, ×108, 40.77, +21.7
Sm Sm Sm Sm Sm Sm Sm Sm Eu Eu Eu Eu Eu Eu Eu Eu Eu Eu Eu Eu Eu Eu Eu Eu Eu Eu Eu Eu Eu Eu Eu Eu Eu Eu Eu Yb Eu Eu Yb Yb Yb Yb Yb Eu Yb Yb Yb Yb Yb Yb Yb Yb Yb Yb, ×108, 40.71, +20.1
Sm Sm Sm Sm Sm Sm Sm Sm Yb Eu Eu Eu Eu Eu Eu Eu Eu Eu Eu Eu Eu Eu Eu Eu Eu Eu Eu Eu Eu Eu Eu Eu Eu Eu Eu Eu Eu Eu Yb Yb Yb Eu Yb Yb Yb Yb Yb Yb Yb Yb Yb Yb Yb Yb, ×108, 40.72, +20.6
Sm Sm Sm Sm Yb Sm Sm Sm Eu Eu Eu Eu Eu Eu Eu Eu Eu Eu Eu Eu Eu Eu Eu Eu Eu Eu Eu Eu Eu Eu Eu Eu Eu Eu Eu Eu Eu Eu Yb Yb Yb Yb Yb Yb Yb Yb Yb Yb Yb Yb Yb Yb Yb Sm, ×108, 40.72, +21.4
Yb Eu Eu Eu Yb Eu Yb Yb Yb Sm Eu Sm Eu Sm Yb Eu Eu Eu Yb Eu Eu Yb Eu Sm Yb Sm Eu Eu Eu Yb Eu Eu Yb Yb Eu Yb Sm Eu Eu Eu Eu Eu Sm Eu Sm Yb Yb Eu Eu Yb Eu Eu Eu Eu, ×108, 40.71, +21.0

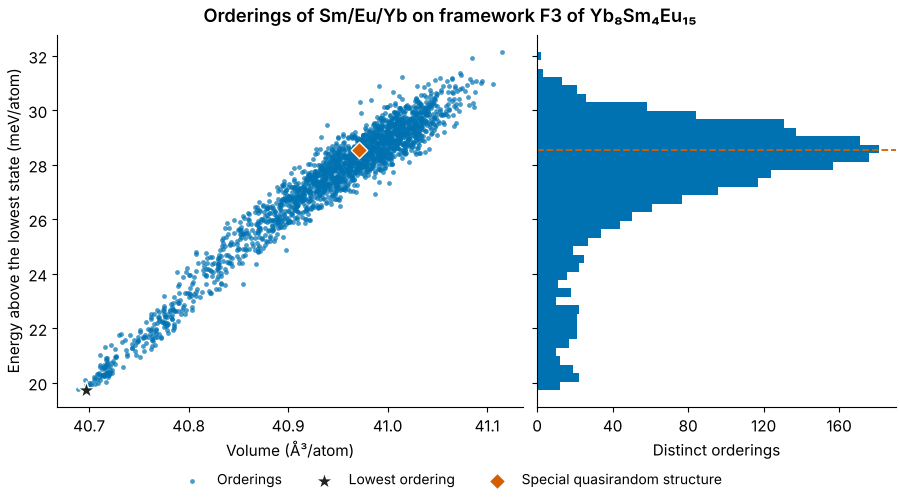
A sample of 2,088 orderings of Sm/Eu/Yb in the 54-atom cell of framework F3, weighted towards low energies, lies from +19.7 to +32.2 meV/atom once relaxed. The special quasirandom structure lies at +28.6.
